# Powder patterns and thermal motion: AgB3PbF12, polymorph S1

DFT here is VASP in r²SCAN+rVV10.

The nominal charges in AgB3PbF12 are Ag +1, B +3, Pb +2 and F -1.

The phonons here are calculated in the learned interatomic potential that was used for the structure search.

A powder pattern is how a laboratory would recognise the phase. The lines' places follow from the cell by Bragg's law, λ = 2d sin θ, and their strengths from the structure factor F = Σ f·exp(−2π² g·U·g)·exp(2πi g·r), summed over the atoms. Here g is the reciprocal vector of length 1/d, r an atom's place, U its tensor of mean square displacements, and f its scattering strength. For X-rays f starts at the atomic number and falls with sin θ/λ, and for neutrons it's a fixed length, which doesn't grow with the atomic number. Both come from standard tables for neutral, natural atoms. The wavelength is set to λ = 1.5406 Å (copper Kα₁) throughout.

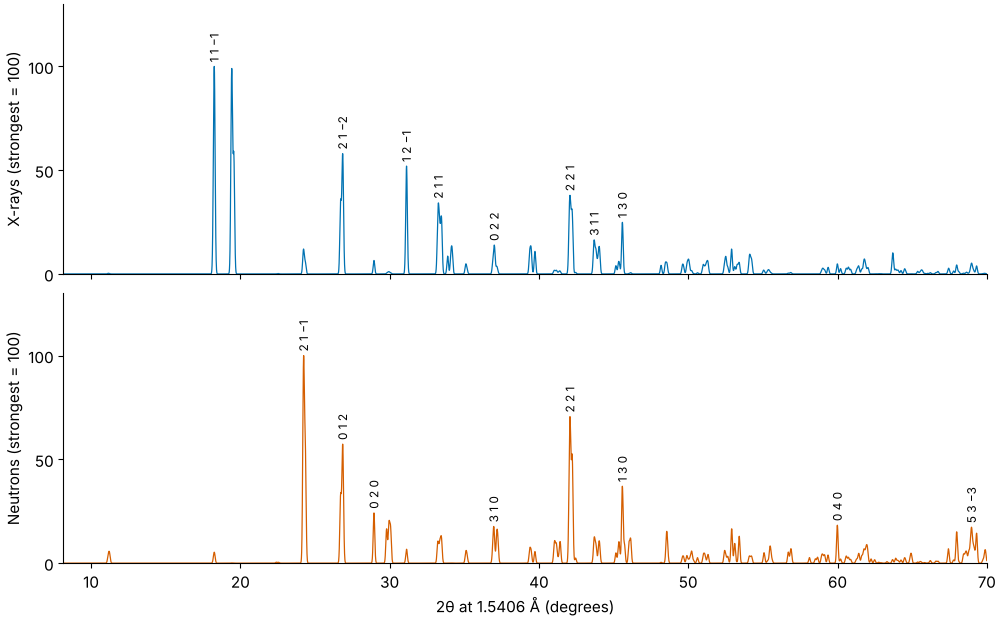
The calculated powder pattern of S1, for X-rays (top) and neutrons (bottom). Lines are given a full width of 0.12°, and some strong peaks are labelled, in the conventional cell of S1, by the reflection that adds the most at their top.

## Polymorph S1

DFT's static cell, in P2_1, has a = 8.884, b = 6.141 and c = 8.999 Å, with α = 90.0°, β = 119.4° and γ = 90.0°. The thermal strain comes from the learned potential's phonons in twelve strained cells. To first order it is the elastic compliance times Σ E·γ/V, where E is a mode's energy with its zero-point part, γ its Grüneisen tensor and V the volume. At 300 K that gives 2.93%, 0.36% and 0.76% along a, b and c. The cell then has a = 9.144, b = 6.163 and c = 9.067 Å, with α = 90.0°, β = 119.9° and γ = 90.0°, which is 3.6% larger in volume. The fractional coordinates are left as DFT's.

### Thermal motion

An atom of mass m has U = Σ E·e·e*/(m·ω²), averaged over the mesh's wave vectors and summed over the branches, where E is a mode's energy with its zero-point part and e the atom's part of its eigenvector. These come from the learned potential's harmonic phonons, on a mesh of 10×8×8. A finite mesh misses a little of the longest waves' motion. At 300 K the distinct sites have the following, in Å², with B = 8π²U for the mean.

| Element and Wyckoff letter | x | y | z | Least U | Middle | Greatest | Mean U | B |
| --- | --- | --- | --- | --- | --- | --- | --- | --- |
| B a | 0.8979 | 0.2674 | 0.6071 | 0.0154 | 0.0188 | 0.0215 | 0.0186 | 1.47 |
| B a | 0.7069 | 0.2529 | 0.0989 | 0.0145 | 0.0208 | 0.0219 | 0.0191 | 1.51 |
| B a | 0.3886 | 0.2540 | 0.2903 | 0.0162 | 0.0194 | 0.0204 | 0.0186 | 1.47 |
| F a | 0.2089 | 0.7010 | 0.9961 | 0.0196 | 0.0364 | 0.0598 | 0.0386 | 3.05 |
| F a | 0.7927 | 0.7844 | 0.7893 | 0.0185 | 0.0473 | 0.0612 | 0.0424 | 3.34 |
| F a | 0.0061 | 0.7863 | 0.2124 | 0.0179 | 0.0543 | 0.0640 | 0.0454 | 3.58 |
| F a | 0.5422 | 0.7522 | 0.5328 | 0.0176 | 0.0281 | 0.0339 | 0.0265 | 2.10 |
| F a | 0.4712 | 0.7577 | 0.0110 | 0.0185 | 0.0306 | 0.0346 | 0.0279 | 2.20 |
| F a | 0.9874 | 0.7644 | 0.4574 | 0.0190 | 0.0333 | 0.0369 | 0.0297 | 2.35 |
| F a | 0.4174 | 0.0520 | 0.2348 | 0.0178 | 0.0358 | 0.0549 | 0.0362 | 2.86 |
| F a | 0.7657 | 0.4579 | 0.1744 | 0.0180 | 0.0363 | 0.0527 | 0.0357 | 2.82 |
| F a | 0.4617 | 0.4214 | 0.2428 | 0.0178 | 0.0303 | 0.0666 | 0.0382 | 3.02 |
| F a | 0.7900 | 0.4491 | 0.5453 | 0.0165 | 0.0344 | 0.0737 | 0.0415 | 3.28 |
| F a | 0.7486 | 0.0954 | 0.2244 | 0.0164 | 0.0331 | 0.0695 | 0.0397 | 3.13 |
| F a | 0.8011 | 0.0765 | 0.5635 | 0.0183 | 0.0329 | 0.0710 | 0.0407 | 3.22 |
| Ag a | 0.0432 | 0.0091 | 0.9980 | 0.0178 | 0.0479 | 0.0847 | 0.0501 | 3.96 |
| Pb a | 0.3356 | 0.2590 | 0.6679 | 0.0134 | 0.0162 | 0.0171 | 0.0156 | 1.23 |

| T (K) | Mean U of B | Mean U of F | Mean U of Ag | Mean U of Pb |
| --- | --- | --- | --- | --- |
| 0 | 0.0036 | 0.0058 | 0.0034 | 0.0015 |
| 100 | 0.0075 | 0.0137 | 0.0170 | 0.0054 |
| 200 | 0.0131 | 0.0251 | 0.0335 | 0.0104 |
| 300 | 0.0188 | 0.0369 | 0.0501 | 0.0156 |
| 400 | 0.0245 | 0.0488 | 0.0668 | 0.0207 |
| 600 | 0.0362 | 0.0728 | 0.1000 | 0.0310 |
| 900 | 0.0538 | 0.1089 | 0.1500 | 0.0465 |

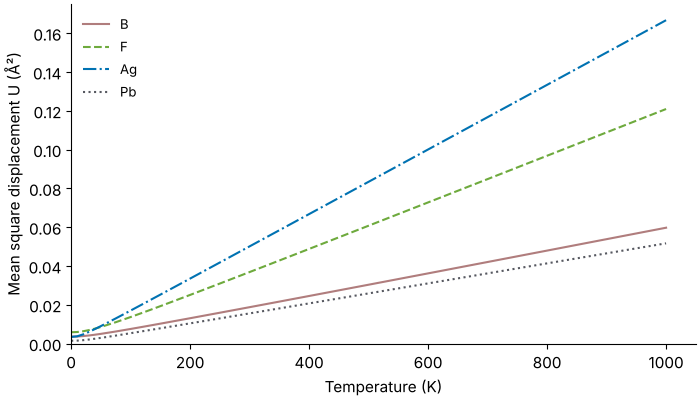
The harmonic mean square displacement along one direction in S1, averaged over directions and over each element's atoms. What remains at 0 K is zero-point motion.

### The strongest X-ray line, worked through

For 1 0 1, d = 4.5616 Å, so 2θ = 19.44° and sin θ/λ = 0.1096 per Å. Each element's sum is over its atoms in the calculated cell of 34, and holds their phases and thermal factors.

| Element | f (electrons) | Sum, real part | Imaginary part |
| --- | --- | --- | --- |
| B | 3.91 | −2.140 | 0.000 |
| F | 8.17 | −2.988 | 0.000 |
| Ag | 43.45 | 1.797 | 0.000 |
| Pb | 76.93 | 1.968 | 0.000 |

Adding f times each sum gives |F| = 196.7 electrons. The line's strength is |F|² times the number of equivalent reflections, 2, times the Lorentz and polarisation factor (1 + cos²2θ)/(sin²θ·cos θ) = 67.2. Neutrons have the same form without the factor 1 + cos²2θ.

### Lines

From 2θ = 3.1° to 70°, 206 distinct reflections reach 1% of the strongest for X-rays or for neutrons. These are the 150 strongest. Reflections that overlap are listed apart.

| h k l | d (Å) | 2θ (°) | Equivalents | X-ray F (electrons) | X-ray strength (strongest = 100) | Neutron F (fm) | Neutron strength (strongest = 100) |
| --- | --- | --- | --- | --- | --- | --- | --- |
| 1 0 0 | 7.9295 | 11.15 | 2 | 8.0 | 0.5 | 7.7 | 6.1 |
| 1 0 −1 | 7.8805 | 11.22 | 2 | 4.4 | 0.2 | 6.6 | 4.5 |
| 0 0 1 | 7.8625 | 11.24 | 2 | 1.8 | 0.0 | 6.6 | 4.3 |
| 1 1 0 | 4.8663 | 18.22 | 4 | 107.5 | 68.4 | 6.9 | 3.7 |
| 1 1 −1 | 4.8549 | 18.26 | 4 | 108.6 | 69.4 | 6.7 | 3.5 |
| 0 1 1 | 4.8507 | 18.27 | 4 | 106.0 | 66.0 | 7.2 | 4.0 |
| 2 0 −1 | 4.5721 | 19.40 | 2 | 192.3 | 96.0 | 2.4 | 0.2 |
| 1 0 1 | 4.5616 | 19.44 | 2 | 196.7 | 100.0 | 0.9 | 0.0 |
| 1 0 −2 | 4.5336 | 19.57 | 2 | 197.0 | 99.1 | 1.8 | 0.1 |
| 2 1 −1 | 3.6721 | 24.22 | 4 | 66.2 | 14.4 | 47.3 | 100.0 |
| 1 1 1 | 3.6666 | 24.25 | 4 | 49.9 | 8.1 | 45.9 | 94.0 |
| 1 1 −2 | 3.6520 | 24.35 | 4 | 54.1 | 9.5 | 46.3 | 94.6 |
| 2 1 0 | 3.3345 | 26.71 | 4 | 150.7 | 60.5 | 40.0 | 59.1 |
| 2 1 −2 | 3.3198 | 26.83 | 4 | 149.4 | 58.9 | 39.8 | 58.3 |
| 0 1 2 | 3.3144 | 26.88 | 4 | 145.1 | 55.3 | 40.4 | 59.8 |
| 0 2 0 | 3.0817 | 28.95 | 2 | 102.6 | 11.8 | 53.7 | 45.8 |
| 3 0 −1 | 2.9964 | 29.79 | 2 | 16.9 | 0.3 | 44.3 | 29.5 |
| 1 0 2 | 2.9806 | 29.96 | 2 | 40.6 | 1.7 | 47.7 | 33.8 |
| 2 0 −3 | 2.9704 | 30.06 | 2 | 27.4 | 0.8 | 44.1 | 28.7 |
| 1 2 0 | 2.8724 | 31.11 | 4 | 130.9 | 33.0 | 11.7 | 3.8 |
| 1 2 −1 | 2.8701 | 31.14 | 4 | 129.6 | 32.2 | 12.6 | 4.4 |
| 0 2 1 | 2.8692 | 31.15 | 4 | 131.8 | 33.3 | 13.5 | 5.0 |
| 3 1 −1 | 2.6948 | 33.22 | 4 | 132.9 | 29.5 | 25.2 | 15.5 |
| 2 1 1 | 2.6912 | 33.26 | 4 | 108.5 | 19.6 | 12.3 | 3.7 |
| 3 1 −2 | 2.6890 | 33.29 | 4 | 114.7 | 21.9 | 11.4 | 3.2 |
| 1 1 2 | 2.6833 | 33.37 | 4 | 131.7 | 28.7 | 26.1 | 16.6 |
| 2 1 −3 | 2.6759 | 33.46 | 4 | 132.6 | 28.9 | 26.9 | 17.5 |
| 1 1 −3 | 2.6737 | 33.49 | 4 | 108.6 | 19.4 | 14.4 | 5.0 |
| 3 0 0 | 2.6432 | 33.89 | 2 | 139.6 | 15.6 | 2.6 | 0.1 |
| 3 0 −3 | 2.6268 | 34.10 | 2 | 138.2 | 15.1 | 2.9 | 0.1 |
| 0 0 3 | 2.6208 | 34.18 | 2 | 152.6 | 18.3 | 2.7 | 0.1 |
| 2 2 −1 | 2.5554 | 35.09 | 4 | 56.9 | 4.8 | 12.8 | 3.7 |
| 1 2 1 | 2.5536 | 35.11 | 4 | 47.9 | 3.4 | 16.6 | 6.1 |
| 1 2 −2 | 2.5487 | 35.18 | 4 | 46.5 | 3.2 | 15.9 | 5.6 |
| 2 2 0 | 2.4332 | 36.91 | 4 | 79.1 | 8.3 | 22.6 | 10.3 |
| 3 1 0 | 2.4292 | 36.97 | 4 | 63.1 | 5.3 | 32.1 | 20.7 |
| 2 2 −2 | 2.4275 | 37.00 | 4 | 80.1 | 8.5 | 18.7 | 7.0 |
| 0 2 2 | 2.4254 | 37.04 | 4 | 99.0 | 12.9 | 13.5 | 3.7 |
| 3 1 −3 | 2.4165 | 37.18 | 4 | 68.2 | 6.1 | 34.3 | 23.5 |
| 0 1 3 | 2.4118 | 37.25 | 4 | 27.4 | 1.0 | 28.6 | 16.2 |
| 4 0 −2 | 2.2861 | 39.38 | 2 | 173.7 | 17.4 | 36.4 | 11.9 |
| 2 0 2 | 2.2808 | 39.48 | 2 | 187.3 | 20.0 | 33.7 | 10.1 |
| 2 0 −4 | 2.2668 | 39.73 | 2 | 187.0 | 19.7 | 34.6 | 10.6 |
| 4 0 −1 | 2.1994 | 41.00 | 2 | 59.1 | 1.8 | 25.1 | 5.3 |
| 3 0 1 | 2.1966 | 41.06 | 2 | 58.3 | 1.8 | 43.9 | 16.1 |
| 4 0 −3 | 2.1910 | 41.17 | 2 | 76.0 | 3.0 | 44.5 | 16.4 |
| 1 0 −4 | 2.1780 | 41.43 | 2 | 57.4 | 1.7 | 46.2 | 17.5 |
| 3 2 −1 | 2.1483 | 42.02 | 4 | 150.3 | 22.5 | 40.2 | 25.9 |
| 2 2 1 | 2.1465 | 42.06 | 4 | 156.1 | 24.2 | 58.1 | 54.0 |
| 3 2 −2 | 2.1454 | 42.08 | 4 | 136.2 | 18.4 | 53.3 | 45.4 |
| 4 1 −2 | 2.1434 | 42.12 | 4 | 70.3 | 4.9 | 27.8 | 12.4 |
| 1 2 2 | 2.1425 | 42.14 | 4 | 160.9 | 25.6 | 44.7 | 31.8 |
| 2 1 2 | 2.1390 | 42.21 | 4 | 37.6 | 1.4 | 21.2 | 7.2 |
| 2 2 −3 | 2.1387 | 42.22 | 4 | 156.7 | 24.2 | 43.7 | 30.4 |
| 1 2 −3 | 2.1376 | 42.24 | 4 | 154.1 | 23.3 | 58.3 | 53.8 |
| 2 1 −4 | 2.1275 | 42.46 | 4 | 37.3 | 1.4 | 17.2 | 4.6 |
| 4 1 −1 | 2.0714 | 43.66 | 4 | 116.5 | 12.4 | 18.4 | 5.0 |
| 3 1 1 | 2.0692 | 43.71 | 4 | 147.3 | 19.8 | 35.8 | 19.2 |
| 4 1 −3 | 2.0644 | 43.82 | 4 | 143.9 | 18.8 | 32.2 | 15.4 |
| 1 1 3 | 2.0596 | 43.93 | 4 | 94.0 | 8.0 | 11.2 | 1.8 |
| 3 1 −4 | 2.0561 | 44.00 | 4 | 113.4 | 11.5 | 26.7 | 10.5 |
| 1 1 −4 | 2.0535 | 44.06 | 4 | 132.7 | 15.7 | 29.9 | 13.2 |
| 3 2 0 | 2.0063 | 45.16 | 4 | 92.1 | 7.2 | 25.7 | 9.3 |
| 3 2 −3 | 1.9991 | 45.33 | 4 | 95.4 | 7.6 | 29.7 | 12.4 |
| 0 2 3 | 1.9965 | 45.39 | 4 | 82.0 | 5.6 | 28.5 | 11.4 |
| 1 3 0 | 1.9888 | 45.57 | 4 | 141.1 | 16.5 | 46.7 | 30.3 |
| 1 3 −1 | 1.9880 | 45.59 | 4 | 135.9 | 15.3 | 41.8 | 24.2 |
| 0 3 1 | 1.9878 | 45.60 | 4 | 131.8 | 14.4 | 35.0 | 17.0 |
| 4 0 0 | 1.9824 | 45.73 | 2 | 21.7 | 0.2 | 48.6 | 16.3 |
| 4 0 −4 | 1.9701 | 46.03 | 2 | 27.8 | 0.3 | 50.6 | 17.5 |
| 0 0 4 | 1.9656 | 46.14 | 2 | 52.6 | 1.1 | 55.5 | 20.9 |
| 4 1 0 | 1.8872 | 48.18 | 4 | 101.4 | 7.5 | 7.7 | 0.7 |
| 4 1 −4 | 1.8766 | 48.47 | 4 | 109.7 | 8.7 | 6.1 | 0.5 |
| 2 3 −1 | 1.8740 | 48.54 | 4 | 40.9 | 1.2 | 33.3 | 13.8 |
| 1 3 1 | 1.8733 | 48.56 | 4 | 22.3 | 0.4 | 29.1 | 10.5 |
| 0 1 4 | 1.8727 | 48.58 | 4 | 98.0 | 6.9 | 1.9 | 0.0 |
| 1 3 −2 | 1.8713 | 48.62 | 4 | 25.9 | 0.5 | 28.0 | 9.8 |
| 4 2 −2 | 1.8360 | 49.61 | 4 | 98.5 | 6.6 | 19.3 | 4.5 |
| 2 2 2 | 1.8333 | 49.69 | 4 | 84.9 | 4.9 | 19.6 | 4.6 |
| 2 2 −4 | 1.8260 | 49.90 | 4 | 85.9 | 5.0 | 22.9 | 6.2 |
| 2 3 0 | 1.8241 | 49.96 | 4 | 92.7 | 5.8 | 9.2 | 1.0 |
| 2 3 −2 | 1.8217 | 50.03 | 4 | 94.4 | 6.0 | 12.8 | 2.0 |
| 0 3 2 | 1.8208 | 50.05 | 4 | 85.2 | 4.9 | 7.0 | 0.6 |
| 5 0 −2 | 1.8181 | 50.13 | 2 | 64.7 | 1.4 | 26.7 | 4.2 |
| 5 0 −3 | 1.8151 | 50.22 | 2 | 67.8 | 1.5 | 28.2 | 4.7 |
| 3 0 2 | 1.8146 | 50.24 | 2 | 60.5 | 1.2 | 30.9 | 5.6 |
| 3 2 1 | 1.7887 | 51.02 | 4 | 90.8 | 5.3 | 24.9 | 7.1 |
| 4 2 −3 | 1.7857 | 51.11 | 4 | 87.3 | 4.9 | 24.6 | 6.9 |
| 1 2 3 | 1.7825 | 51.21 | 4 | 102.5 | 6.7 | 9.9 | 1.1 |
| 3 2 −4 | 1.7803 | 51.28 | 4 | 88.3 | 4.9 | 8.0 | 0.7 |
| 1 2 −4 | 1.7786 | 51.33 | 4 | 104.8 | 7.0 | 25.5 | 7.4 |
| 5 1 −2 | 1.7438 | 52.43 | 4 | 107.5 | 7.0 | 30.5 | 10.2 |
| 5 1 −3 | 1.7412 | 52.51 | 4 | 113.8 | 7.8 | 18.2 | 3.6 |
| 3 1 2 | 1.7407 | 52.53 | 4 | 99.8 | 6.0 | 13.2 | 1.9 |
| 2 1 3 | 1.7371 | 52.65 | 4 | 97.4 | 5.7 | 23.5 | 6.0 |
| 3 1 −5 | 1.7298 | 52.89 | 4 | 100.0 | 5.9 | 25.5 | 7.1 |
| 4 0 1 | 1.7289 | 52.92 | 2 | 162.4 | 7.8 | 63.1 | 21.5 |
| 2 1 −5 | 1.7288 | 52.92 | 4 | 105.0 | 6.5 | 18.4 | 3.7 |
| 5 0 −4 | 1.7229 | 53.11 | 2 | 147.2 | 6.3 | 57.9 | 18.0 |
| 1 0 4 | 1.7184 | 53.26 | 2 | 140.3 | 5.7 | 11.4 | 0.7 |
| 1 0 −5 | 1.7139 | 53.42 | 2 | 179.2 | 9.3 | 67.9 | 24.5 |
| 3 3 −1 | 1.6944 | 54.08 | 4 | 106.1 | 6.3 | 19.4 | 3.9 |
| 2 3 1 | 1.6936 | 54.11 | 4 | 89.7 | 4.5 | 12.2 | 1.6 |
| 3 3 −2 | 1.6930 | 54.13 | 4 | 95.9 | 5.2 | 9.0 | 0.9 |
| 1 3 2 | 1.6916 | 54.18 | 4 | 97.9 | 5.4 | 14.2 | 2.1 |
| 2 3 −3 | 1.6897 | 54.24 | 4 | 105.8 | 6.2 | 20.2 | 4.2 |
| 1 3 −3 | 1.6892 | 54.26 | 4 | 87.5 | 4.3 | 10.8 | 1.2 |
| 5 1 −1 | 1.6662 | 55.07 | 4 | 41.8 | 0.9 | 28.9 | 8.5 |
| 1 1 4 | 1.6553 | 55.47 | 4 | 27.4 | 0.4 | 32.4 | 10.5 |
| 4 1 −5 | 1.6538 | 55.52 | 4 | 42.4 | 1.0 | 27.3 | 7.5 |
| 3 3 0 | 1.6221 | 56.70 | 4 | 37.4 | 0.7 | 32.1 | 10.0 |
| 3 3 −3 | 1.6183 | 56.85 | 4 | 42.7 | 0.9 | 26.1 | 6.6 |
| 0 3 3 | 1.6169 | 56.90 | 4 | 31.8 | 0.5 | 29.8 | 8.5 |
| 5 0 0 | 1.5859 | 58.12 | 2 | 0.6 | 0.0 | 33.0 | 5.1 |
| 0 0 5 | 1.5725 | 58.66 | 2 | 11.0 | 0.0 | 34.2 | 5.4 |
| 5 2 −2 | 1.5659 | 58.93 | 4 | 72.0 | 2.4 | 24.7 | 5.5 |
| 5 2 −3 | 1.5640 | 59.01 | 4 | 55.7 | 1.4 | 22.4 | 4.6 |
| 2 2 3 | 1.5610 | 59.14 | 4 | 85.2 | 3.3 | 28.3 | 7.2 |
| 3 2 −5 | 1.5557 | 59.36 | 4 | 82.4 | 3.1 | 26.1 | 6.2 |
| 0 4 0 | 1.5409 | 59.99 | 2 | 198.8 | 8.8 | 88.3 | 34.6 |
| 5 1 0 | 1.5359 | 60.20 | 4 | 102.5 | 4.6 | 20.6 | 3.7 |
| 5 2 −1 | 1.5090 | 61.39 | 4 | 103.2 | 4.5 | 21.9 | 4.1 |
| 4 2 1 | 1.5078 | 61.44 | 4 | 88.3 | 3.3 | 26.3 | 5.9 |
| 5 2 −4 | 1.5039 | 61.62 | 4 | 98.7 | 4.1 | 27.4 | 6.4 |
| 4 3 −1 | 1.5014 | 61.74 | 4 | 71.1 | 2.1 | 27.3 | 6.3 |
| 3 3 1 | 1.5005 | 61.78 | 4 | 100.9 | 4.2 | 12.0 | 1.2 |
| 4 2 −5 | 1.4997 | 61.81 | 4 | 99.4 | 4.1 | 25.0 | 5.3 |
| 1 2 −5 | 1.4979 | 61.90 | 4 | 73.1 | 2.2 | 23.3 | 4.6 |
| 1 3 3 | 1.4968 | 61.94 | 4 | 54.8 | 1.2 | 30.0 | 7.6 |
| 3 3 −4 | 1.4955 | 62.01 | 4 | 57.9 | 1.4 | 33.6 | 9.5 |
| 2 4 −1 | 1.4602 | 63.68 | 4 | 134.6 | 7.1 | 14.2 | 1.6 |
| 1 4 1 | 1.4598 | 63.70 | 4 | 133.4 | 6.9 | 14.2 | 1.6 |
| 1 4 −2 | 1.4589 | 63.74 | 4 | 134.2 | 7.0 | 2.5 | 0.1 |
| 6 1 −2 | 1.4558 | 63.89 | 4 | 100.9 | 3.9 | 23.2 | 4.4 |
| 0 4 2 | 1.4346 | 64.95 | 4 | 15.1 | 0.1 | 23.1 | 4.2 |
| 6 1 −1 | 1.3878 | 67.43 | 4 | 106.6 | 3.9 | 41.4 | 12.8 |
| 1 1 5 | 1.3781 | 67.97 | 4 | 107.3 | 3.9 | 44.0 | 14.4 |
| 5 1 −6 | 1.3776 | 68.00 | 4 | 112.4 | 4.3 | 45.8 | 15.5 |
| 1 4 −3 | 1.3675 | 68.57 | 4 | 25.1 | 0.2 | 27.3 | 5.5 |
| 6 2 −3 | 1.3661 | 68.65 | 4 | 66.2 | 1.5 | 33.6 | 8.2 |
| 3 2 3 | 1.3636 | 68.79 | 4 | 42.3 | 0.6 | 37.4 | 10.2 |
| 5 3 −2 | 1.3615 | 68.91 | 4 | 102.7 | 3.5 | 46.1 | 15.5 |
| 5 3 −3 | 1.3603 | 68.98 | 4 | 115.5 | 4.4 | 42.8 | 13.3 |
| 3 3 2 | 1.3600 | 69.00 | 4 | 106.0 | 3.7 | 42.3 | 13.0 |
| 2 3 3 | 1.3583 | 69.10 | 4 | 98.9 | 3.2 | 42.0 | 12.8 |
| 3 2 −6 | 1.3568 | 69.18 | 4 | 47.5 | 0.7 | 33.8 | 8.3 |
| 3 3 −5 | 1.3548 | 69.30 | 4 | 98.1 | 3.1 | 40.4 | 11.8 |
| 2 3 −5 | 1.3544 | 69.33 | 4 | 112.0 | 4.1 | 47.4 | 16.2 |
| 4 2 2 | 1.3456 | 69.84 | 4 | 36.8 | 0.4 | 26.8 | 5.1 |
| 6 2 −4 | 1.3445 | 69.91 | 4 | 26.9 | 0.2 | 36.6 | 9.6 |

## Limits

As a test, six supercells were drawn from the harmonic phonons' own distribution of displacements, with zero-point motion. This is the rms force that the harmonic constants miss in them, as a share of the whole, at the first of 100, 300 and 600 K where it passes 40%. The test's supercell is smaller than the phonons', and has harmonic constants of its own. A large share need not shift an element's mean frequency much.

| T (K) | All atoms of S1 | B | F | Ag | Pb |
| --- | --- | --- | --- | --- | --- |
| 300 | 48% | 31% | 56% | 59% | 37% |

Texture, absorption, anomalous scattering and diffuse scattering are left out. Neutrons are strongly absorbed by natural B, and that absorption is left out. With the force constants interpolated between the supercell's own wave vectors, S1 has imaginary modes down to 0.23i THz, which are left out of any sum that meets them. At q = (−1/4, 0, 1/8) in the conventional cell's reciprocal axes, interpolation gives 0.23i THz, and a supercell that holds that wave vector gives 0.23 THz. So that mode is an artefact of the interpolation. In S1 48% of the rms force at 300 K isn't harmonic, so its values at that temperature and above are rough. No separate long-range electric term is added to the phonons, so the splitting of longitudinal from transverse optical modes is missing at Γ and rough near it.
